# The electronic structure of FeCuNiO3, state by state (part 1 of 3)

The nominal charges in FeCuNiO3 are Fe +2, Cu +2, Ni +2 and O -2. A search with a learned interatomic potential found its low states, of which a few were chosen to stand for the rest. The states were relaxed in DFT (VASP 6.6.1, r²SCAN+rVV10, PAW, a cutoff of 600 eV, no spin-orbit coupling and no U), keeping their symmetry. They were picked by the potential's energies, as the lowest states of the close polymorphs and of some unlike ones, with samples of the orderings, so some low states are left out. The relaxations used a coarser k-mesh than the final energies and bands. Spins started parallel, so other magnetic orders weren't tried here. A structure is given by its space group, its conventional cell in Å and degrees, and one atom of each site, with its Wyckoff position and fractional coordinates. Wave vectors and meshes refer to the primitive cell that was calculated, which isn't always the one printed. An atom's neighbours are those within 1.2 times the distance of its nearest, with each distance scaled by the two atoms' covalent radii, and any within the sum of those radii.

F1-1, one ordering of polymorph F1, has 24 atoms in the cell that was calculated.
Its relaxation, from the learned potential's structure, with the volume in Å³/atom, the pressure in GPa, the largest force in eV/Å and the energy in meV/atom above the last step's:
10.480 +0.68 0.590 +2.17
10.705 -3.91 1.363 +9.78
10.483 -0.14 0.074 +0.02
10.479 +0.25 0.031 -0.07
10.488 +0.03 0.025 0.00
Relaxed:
P21/m; a 5.162, b 3.002, c 16.336, α 90.0, β 96.0, γ 90.0
Fe 2e 0.032 0.250 0.346
Fe 2e 0.250 0.250 0.999
Cu 2e 0.146 0.750 0.176
Cu 2e 0.360 0.750 0.823
Ni 2e 0.252 0.750 0.501
Ni 2e 0.535 0.750 0.350
O 2e 0.387 0.250 0.428
O 2e 0.178 0.750 0.289
O 2e 0.317 0.750 0.711
O 2e 0.102 0.250 0.573
O 2e 0.106 0.750 0.064
O 2e 0.396 0.750 0.935
Fe has 6 O at 1.93–2.16 Å; Cu has 2 O at 1.82–1.83 Å; Ni has 6 O at 1.99–2.16 Å.
By those neighbours, the Fe polyhedra share edges with one another and form chains and sheets; no two Cu share an anion; the Ni polyhedra share corners and edges with one another and form sheets. All the bonds between cations and anions together form a three-dimensional network.

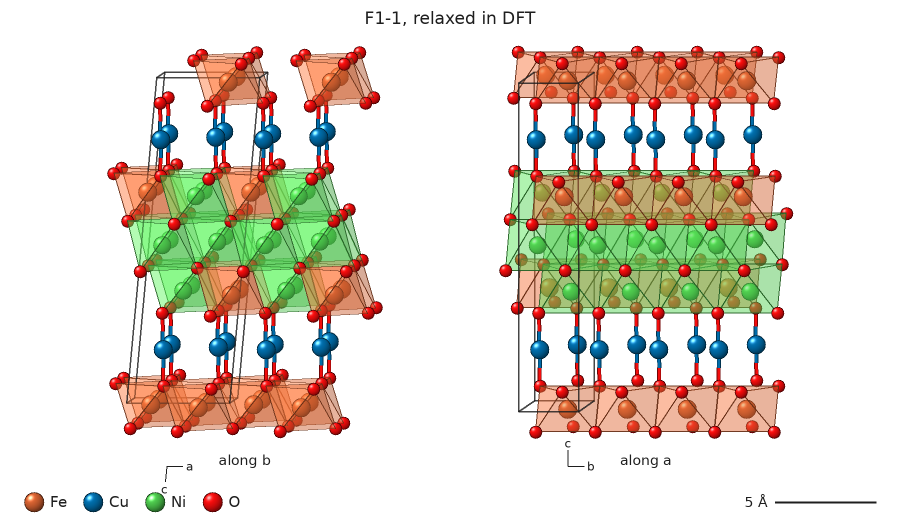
F1-1, relaxed in DFT, seen along b (left) and along a (right), with its conventional cell outlined. Polyhedra are drawn round Fe and Ni.

Volume 10.49 Å³/atom. Energy 0.0 meV/atom above DFT's lowest, where the learned potential had 0.0 above its own lowest of these.
On the final k-mesh, 8×5×2, the largest force is 0.024 eV/Å.
The gap is 0.35 eV, and the smallest direct one 0.47 eV.
The valence top lies at Γ in the up spin, and is 43% Cu d, 32% O p, 11% Fe d, 8% Ni d and 4% Cu s, 2-fold degenerate or nearly so. Its inverse masses along x, y and z, as a mean over those bands, are 1.28, 0.20 and 0.61 per electron mass.
The conduction bottom lies at Γ in the down spin, and is 88% Fe d and 5% O p. Its inverse masses along x, y and z are 0.19, 0.68 and 0.06 per electron mass.
The net moment's size is 28.00 μB for the 24 atoms, with O 0.29 to 0.32, Fe 4.08, Ni 1.70 and Cu 0.12 in the atoms' spheres.
The relaxation and the bands in r²SCAN+rVV10 took 2256 s on 60 CPU cores (Intel(R) Xeon(R) Processor).
The bands nearest the valence top, in eV from it, for the up spin:
Γ: -0.47 -0.41 -0.38 -0.24 -0.11 -0.01 -0.01 0.00 2.11 3.24 3.35 3.40 3.52 5.41 5.70 6.29
Z: -0.81 -0.81 -0.56 -0.56 -0.48 -0.48 -0.29 -0.29 3.97 3.97 4.11 4.11 7.87 7.87 8.03 8.03
D: -0.79 -0.79 -0.56 -0.56 -0.43 -0.43 -0.33 -0.33 3.97 3.97 4.11 4.11 7.87 7.88 8.05 8.05
B: -0.31 -0.25 -0.17 -0.17 -0.15 -0.07 -0.06 -0.05 2.39 2.57 3.34 3.41 4.25 4.76 6.06 6.41
A: -0.82 -0.80 -0.79 -0.70 -0.61 -0.47 -0.17 -0.16 3.23 3.26 3.62 3.65 5.44 5.51 6.84 6.88
E: -0.55 -0.55 -0.26 -0.26 -0.10 -0.10 -0.03 -0.03 3.29 3.29 3.39 3.39 6.28 6.28 6.82 6.82
C_2: -0.28 -0.28 -0.21 -0.21 -0.18 -0.18 -0.07 -0.07 3.28 3.28 3.39 3.39 6.46 6.46 6.55 6.55
Y_2: -1.01 -0.97 -0.79 -0.78 -0.43 -0.38 -0.23 -0.17 3.28 3.31 3.56 3.59 5.46 5.54 6.83 6.91
0.5 of the way from Γ to Z: -0.81 -0.78 -0.62 -0.56 -0.44 -0.34 -0.14 -0.05 3.13 3.61 4.75 4.79 5.10 6.51 6.60 6.71
0.5 of the way from Z to D: -0.80 -0.80 -0.56 -0.56 -0.46 -0.46 -0.30 -0.30 3.97 3.97 4.11 4.11 7.87 7.88 8.04 8.04
0.5 of the way from D to B: -0.93 -0.74 -0.74 -0.54 -0.45 -0.31 -0.13 -0.05 3.22 3.50 4.75 4.79 5.19 6.47 6.51 6.60
0.5 of the way from B to Γ: -0.43 -0.29 -0.26 -0.20 -0.14 -0.04 -0.03 -0.02 2.20 2.88 3.35 3.41 3.91 5.08 5.93 6.35
0.5 of the way from Γ to A: -0.83 -0.72 -0.60 -0.39 -0.33 -0.29 -0.20 -0.12 2.64 3.36 3.38 3.63 4.19 5.78 6.39 6.61
0.5 of the way from A to E: -1.02 -1.00 -0.89 -0.83 -0.62 -0.59 -0.41 -0.40 3.51 3.53 3.67 3.69 6.42 6.57 7.50 7.74
0.5 of the way from E to Z: -0.58 -0.58 -0.39 -0.39 -0.29 -0.29 -0.23 -0.23 3.59 3.59 3.81 3.81 6.93 6.93 7.05 7.05
0.5 of the way from Z to C_2: -0.61 -0.61 -0.45 -0.45 -0.30 -0.30 -0.19 -0.19 3.59 3.59 3.82 3.82 6.86 6.86 7.14 7.14
0.5 of the way from C_2 to Y_2: -1.01 -0.89 -0.88 -0.83 -0.69 -0.68 -0.40 -0.38 3.51 3.52 3.68 3.69 6.42 6.57 7.50 7.74
0.5 of the way from Y_2 to Γ: -0.76 -0.74 -0.54 -0.53 -0.35 -0.34 -0.14 -0.11 2.63 3.35 3.40 3.64 4.16 5.85 6.33 6.58
The bands nearest the valence top, in eV from it, for the down spin:
Γ: -1.16 -1.16 -1.09 -1.09 -0.78 -0.76 -0.33 -0.12 0.35 0.50 0.58 0.61 0.70 0.81 0.81 0.90
Z: -1.07 -1.07 -0.96 -0.96 -0.44 -0.44 -0.32 -0.32 0.73 0.73 0.90 0.90 0.99 0.99 1.02 1.02
D: -1.06 -1.06 -0.96 -0.96 -0.45 -0.45 -0.32 -0.32 0.73 0.73 0.90 0.90 1.00 1.00 1.02 1.02
B: -1.16 -1.10 -1.10 -1.08 -0.81 -0.80 -0.32 -0.14 0.35 0.51 0.58 0.61 0.69 0.81 0.81 0.87
A: -1.18 -1.13 -1.12 -1.09 -1.01 -0.94 -0.93 -0.93 0.39 0.42 0.65 0.65 0.75 0.89 0.97 1.03
E: -1.12 -1.12 -1.05 -1.05 -0.33 -0.33 -0.09 -0.09 0.49 0.49 0.73 0.73 0.95 0.95 1.03 1.03
C_2: -1.11 -1.11 -1.05 -1.05 -0.33 -0.33 -0.09 -0.09 0.48 0.48 0.74 0.74 0.95 0.95 1.03 1.03
Y_2: -1.12 -1.12 -1.12 -1.09 -1.02 -0.97 -0.94 -0.91 0.38 0.43 0.65 0.65 0.75 0.89 0.96 1.02
0.5 of the way from Γ to Z: -1.17 -1.16 -1.08 -1.02 -0.98 -0.92 -0.21 -0.15 0.72 0.74 0.79 0.81 0.88 0.88 0.90 0.92
0.5 of the way from Z to D: -1.07 -1.07 -0.96 -0.96 -0.44 -0.44 -0.32 -0.32 0.73 0.73 0.90 0.90 0.99 0.99 1.02 1.02
0.5 of the way from D to B: -1.18 -1.16 -1.07 -1.02 -0.95 -0.95 -0.21 -0.15 0.72 0.73 0.79 0.80 0.87 0.87 0.93 0.94
0.5 of the way from B to Γ: -1.16 -1.15 -1.09 -1.08 -0.79 -0.78 -0.33 -0.13 0.35 0.50 0.58 0.61 0.70 0.81 0.81 0.88
0.5 of the way from Γ to A: -1.11 -1.11 -1.09 -1.03 -0.94 -0.91 -0.77 -0.57 0.37 0.44 0.62 0.68 0.76 0.84 0.87 0.91
0.5 of the way from A to E: -1.12 -1.10 -0.97 -0.94 -0.94 -0.86 -0.84 -0.78 0.70 0.71 0.76 0.79 0.80 0.81 0.95 0.96
0.5 of the way from E to Z: -1.07 -1.07 -1.04 -1.04 -0.39 -0.39 -0.23 -0.23 0.65 0.65 0.78 0.78 0.94 0.94 1.03 1.03
0.5 of the way from Z to C_2: -1.07 -1.07 -1.04 -1.04 -0.39 -0.39 -0.23 -0.23 0.65 0.65 0.78 0.78 0.94 0.94 1.03 1.03
0.5 of the way from C_2 to Y_2: -1.13 -1.06 -1.00 -0.96 -0.92 -0.86 -0.84 -0.78 0.67 0.74 0.75 0.77 0.82 0.82 0.94 0.96
0.5 of the way from Y_2 to Γ: -1.15 -1.13 -1.09 -1.03 -0.93 -0.88 -0.76 -0.58 0.37 0.45 0.62 0.68 0.76 0.84 0.87 0.89
The density of states per eV and atom, smeared by 0.1 eV, against the energy in eV from the valence top. An orbital's share counts only what lies in the atoms' spheres. Energies with no states are left out. Columns: total, O p, Fe d, Ni d, Cu d, up, down.
-8.0: 0.21 0.08 0.04 0.01 0.01 0.21 0.00
-7.8: 0.34 0.13 0.08 0.01 0.01 0.34 0.01
-7.6: 0.42 0.16 0.09 0.01 0.01 0.37 0.04
-7.4: 0.48 0.18 0.11 0.02 0.01 0.40 0.08
-7.2: 0.69 0.25 0.19 0.03 0.02 0.57 0.12
-7.0: 0.80 0.30 0.21 0.03 0.03 0.64 0.16
-6.8: 0.94 0.36 0.22 0.05 0.04 0.62 0.32
-6.6: 0.73 0.29 0.15 0.05 0.02 0.44 0.29
-6.4: 0.67 0.27 0.11 0.05 0.02 0.37 0.30
-6.2: 0.83 0.35 0.10 0.09 0.03 0.42 0.40
-6.0: 0.80 0.33 0.10 0.11 0.02 0.46 0.34
-5.8: 0.70 0.28 0.11 0.09 0.02 0.40 0.30
-5.6: 0.69 0.27 0.13 0.08 0.03 0.39 0.30
-5.4: 0.68 0.26 0.15 0.07 0.03 0.42 0.26
-5.2: 0.60 0.24 0.14 0.05 0.03 0.35 0.25
-5.0: 0.74 0.30 0.17 0.06 0.04 0.42 0.32
-4.8: 1.04 0.38 0.31 0.08 0.05 0.57 0.47
-4.6: 1.13 0.45 0.32 0.07 0.06 0.53 0.60
-4.4: 1.03 0.45 0.24 0.08 0.05 0.46 0.58
-4.2: 0.95 0.44 0.16 0.09 0.05 0.36 0.59
-4.0: 0.88 0.42 0.14 0.07 0.05 0.35 0.53
-3.8: 0.74 0.35 0.12 0.06 0.05 0.33 0.42
-3.6: 0.62 0.29 0.09 0.05 0.06 0.28 0.34
-3.4: 0.51 0.18 0.06 0.09 0.06 0.31 0.20
-3.2: 0.49 0.12 0.06 0.18 0.05 0.37 0.12
-3.0: 0.54 0.10 0.05 0.26 0.05 0.44 0.10
-2.8: 0.56 0.09 0.05 0.27 0.07 0.48 0.08
-2.6: 0.77 0.09 0.06 0.29 0.22 0.66 0.11
-2.4: 1.30 0.12 0.09 0.40 0.51 1.02 0.29
-2.2: 1.50 0.15 0.07 0.62 0.49 1.17 0.33
-2.0: 1.36 0.14 0.05 0.49 0.54 0.95 0.41
-1.8: 1.29 0.13 0.04 0.31 0.69 0.73 0.56
-1.6: 1.51 0.14 0.05 0.37 0.82 0.68 0.82
-1.4: 2.00 0.19 0.06 0.55 1.06 0.66 1.34
-1.2: 1.88 0.22 0.07 0.57 0.88 0.50 1.38
-1.0: 1.20 0.20 0.07 0.39 0.43 0.45 0.75
-0.8: 0.65 0.16 0.05 0.12 0.24 0.44 0.21
-0.6: 0.50 0.14 0.04 0.07 0.18 0.42 0.08
-0.4: 0.56 0.14 0.05 0.06 0.24 0.42 0.15
-0.2: 0.51 0.11 0.05 0.03 0.25 0.34 0.17
0.0: 0.15 0.03 0.01 0.01 0.08 0.12 0.03
0.2: 0.01 0.00 0.01 0.00 0.00 0.00 0.01
0.4: 0.10 0.01 0.07 0.00 0.00 0.00 0.10
0.6: 0.34 0.02 0.26 0.01 0.01 0.00 0.34
0.8: 0.76 0.04 0.58 0.04 0.02 0.00 0.76
1.0: 0.54 0.03 0.42 0.02 0.01 0.00 0.54
1.2: 0.34 0.02 0.27 0.01 0.01 0.00 0.34
1.4: 0.41 0.02 0.33 0.02 0.01 0.00 0.41
1.6: 0.44 0.03 0.15 0.20 0.01 0.00 0.44
1.8: 0.39 0.03 0.10 0.21 0.01 0.00 0.39
2.0: 0.21 0.02 0.07 0.08 0.01 0.00 0.21
2.2: 0.36 0.04 0.14 0.12 0.01 0.00 0.36
2.4: 0.38 0.05 0.14 0.12 0.01 0.01 0.37
2.6: 0.47 0.07 0.20 0.12 0.01 0.01 0.46
2.8: 0.45 0.08 0.18 0.11 0.02 0.02 0.43
3.0: 0.41 0.09 0.14 0.12 0.02 0.03 0.38
3.2: 0.36 0.08 0.08 0.11 0.03 0.08 0.28
3.4: 0.22 0.04 0.01 0.02 0.03 0.16 0.06
3.6: 0.30 0.05 0.01 0.00 0.06 0.24 0.06
3.8: 0.24 0.04 0.01 0.00 0.04 0.13 0.11
4.0: 0.19 0.04 0.01 0.00 0.03 0.05 0.15
4.2: 0.20 0.04 0.02 0.00 0.03 0.05 0.15
4.4: 0.24 0.05 0.02 0.00 0.04 0.05 0.18
4.6: 0.09 0.02 0.01 0.00 0.01 0.02 0.08
4.8: 0.05 0.01 0.00 0.00 0.00 0.02 0.03
5.0: 0.04 0.01 0.00 0.00 0.00 0.02 0.02
5.2: 0.07 0.01 0.00 0.00 0.00 0.05 0.02
5.4: 0.05 0.01 0.00 0.00 0.00 0.03 0.02
5.6: 0.02 0.00 0.00 0.00 0.00 0.01 0.01
5.8: 0.02 0.01 0.00 0.00 0.00 0.02 0.01
6.0: 0.06 0.01 0.00 0.00 0.00 0.04 0.02
6.2: 0.08 0.02 0.00 0.00 0.00 0.04 0.04
6.4: 0.12 0.02 0.00 0.00 0.01 0.09 0.03
6.6: 0.15 0.02 0.00 0.00 0.01 0.11 0.03
6.8: 0.18 0.02 0.00 0.00 0.02 0.12 0.06
7.0: 0.19 0.03 0.00 0.00 0.01 0.10 0.09
7.2: 0.21 0.03 0.00 0.00 0.01 0.11 0.11
7.4: 0.24 0.03 0.00 0.00 0.01 0.13 0.11
7.6: 0.25 0.03 0.00 0.00 0.01 0.14 0.10
7.8: 0.20 0.03 0.00 0.00 0.01 0.10 0.11
8.0: 0.20 0.03 0.00 0.00 0.01 0.11 0.09
8.2: 0.26 0.04 0.00 0.00 0.01 0.14 0.12
8.4: 0.20 0.03 0.00 0.00 0.01 0.11 0.09
8.6: 0.23 0.04 0.00 0.00 0.00 0.13 0.10
8.8: 0.23 0.03 0.00 0.00 0.01 0.11 0.11
9.0: 0.25 0.04 0.00 0.00 0.01 0.13 0.12
9.2: 0.26 0.04 0.00 0.00 0.01 0.13 0.13
9.4: 0.31 0.04 0.00 0.00 0.01 0.18 0.13
9.6: 0.26 0.04 0.00 0.00 0.01 0.15 0.12
9.8: 0.20 0.03 0.00 0.00 0.01 0.09 0.11
10.0: 0.26 0.04 0.00 0.00 0.01 0.11 0.15
10.2: 0.32 0.05 0.00 0.00 0.01 0.14 0.17
10.4: 0.30 0.05 0.00 0.00 0.01 0.15 0.15
10.6: 0.23 0.04 0.00 0.00 0.01 0.12 0.10
10.8: 0.24 0.04 0.00 0.00 0.01 0.14 0.09
11.0: 0.24 0.04 0.00 0.00 0.01 0.15 0.10
11.2: 0.31 0.06 0.00 0.00 0.01 0.19 0.12

F1-12, an ordering of polymorph F1, has 48 atoms in the cell that was calculated.
Its relaxation, from the learned potential's structure, with the volume in Å³/atom, the pressure in GPa, the largest force in eV/Å and the energy in meV/atom above the last step's:
10.506 +0.45 0.546 +2.17
10.736 -4.11 1.623 +11.40
10.505 -0.05 0.975 +4.72
10.478 +0.20 0.893 +4.30
10.497 +0.14 1.500 +9.95
10.517 -0.75 1.542 +12.95
10.534 -0.90 1.491 +10.90
10.493 -0.20 0.229 +0.64
10.500 -0.11 0.071 +0.09
10.494 -0.08 0.050 +0.01
10.489 +0.19 0.013 +0.02
10.496 +0.12 0.017 0.00
Relaxed:
P1; a 5.979, b 5.979, c 16.349, α 84.8, β 84.8, γ 60.1
Fe 0.498 0.004 0.999
Fe 0.889 0.888 0.656
Fe 0.998 0.004 0.001
Fe 0.386 0.391 0.655
Fe 0.110 0.611 0.338
Fe 0.498 0.504 0.001
Fe 0.753 0.254 0.495
Fe 0.998 0.504 0.000
Cu 0.193 0.194 0.823
Cu 0.306 0.300 0.176
Cu 0.690 0.697 0.823
Cu 0.796 0.809 0.176
Cu 0.198 0.702 0.824
Cu 0.306 0.810 0.176
Cu 0.697 0.200 0.824
Cu 0.803 0.306 0.178
Ni 0.392 0.893 0.649
Ni 0.107 0.111 0.347
Ni 0.251 0.249 0.499
Ni 0.609 0.110 0.347
Ni 0.747 0.752 0.499
Ni 0.251 0.752 0.498
Ni 0.891 0.393 0.650
Ni 0.609 0.608 0.347
O 0.576 0.078 0.573
O 0.215 0.214 0.710
O 0.285 0.286 0.288
O 0.429 0.930 0.431
O 0.175 0.181 0.934
O 0.321 0.325 0.064
O 0.061 0.074 0.571
O 0.713 0.716 0.710
O 0.784 0.787 0.288
O 0.927 0.931 0.430
O 0.676 0.680 0.934
O 0.820 0.826 0.064
O 0.573 0.563 0.571
O 0.214 0.716 0.711
O 0.285 0.787 0.288
O 0.429 0.428 0.430
O 0.176 0.682 0.935
O 0.322 0.827 0.064
O 0.074 0.575 0.574
O 0.713 0.214 0.711
O 0.785 0.286 0.289
O 0.929 0.431 0.430
O 0.676 0.182 0.935
O 0.821 0.326 0.065
Fe has 6 O at 1.91–2.29 Å; Cu has 2 O at 1.81–1.83 Å; Ni has 6 O at 1.96–2.21 Å.
By those neighbours, the Fe polyhedra share corners and edges with one another and form sheets; no two Cu share an anion; the Ni polyhedra share corners and edges with one another and form sheets. All the bonds between cations and anions together form a three-dimensional network.

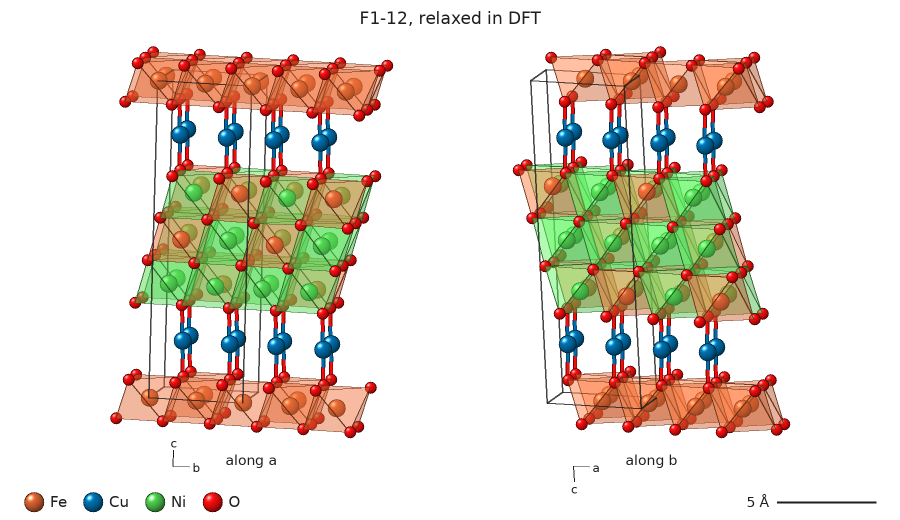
F1-12, relaxed in DFT, seen along a (left) and along b (right), with its conventional cell outlined. Polyhedra are drawn round Fe and Ni.

Volume 10.50 Å³/atom. Energy +6.8 meV/atom above DFT's lowest, where the learned potential had +9.8 above its own lowest of these.
On the final k-mesh, 5×5×2, the largest force is 0.022 eV/Å.
The gap is 0.13 eV, and the smallest direct one 0.21 eV.
The valence top lies at k = (0.000, 0.000, 0.000) in the calculated cell's axes in the up spin, and is 44% O p, 26% Cu d, 19% Ni d and 11% Fe d. Its inverse masses along x, y and z are 0.70, 0.42 and 0.24 per electron mass.
The conduction bottom lies at k = (0.400, 0.400, 0.500) in the calculated cell's axes in the down spin, and is 83% Fe d, 6% O p and 6% Ni d. Its inverse masses along x, y and z are 0.09, 0.23 and 0.02 per electron mass.
The net moment's size is 56.00 μB for the 48 atoms, with O 0.25 to 0.34, Fe 4.04 to 4.09, Ni 1.69 to 1.71 and Cu 0.12 to 0.14 in the atoms' spheres.
The relaxation and the bands in r²SCAN+rVV10 took 24625 s on 60 CPU cores (Intel(R) Xeon(R) Processor).
The density of states per eV and atom, smeared by 0.1 eV, against the energy in eV from the valence top. An orbital's share counts only what lies in the atoms' spheres. Energies with no states are left out. Columns: total, O p, Fe d, Ni d, Cu d, up, down.
-8.0: 0.30 0.11 0.07 0.01 0.01 0.29 0.01
-7.8: 0.42 0.15 0.10 0.01 0.01 0.37 0.05
-7.6: 0.48 0.18 0.12 0.02 0.01 0.40 0.08
-7.4: 0.58 0.21 0.16 0.02 0.01 0.49 0.09
-7.2: 0.68 0.26 0.16 0.03 0.02 0.51 0.17
-7.0: 0.81 0.31 0.20 0.04 0.03 0.57 0.24
-6.8: 0.84 0.33 0.18 0.05 0.03 0.53 0.31
-6.6: 0.80 0.32 0.15 0.07 0.03 0.51 0.29
-6.4: 0.78 0.32 0.11 0.09 0.03 0.42 0.36
-6.2: 0.77 0.31 0.11 0.10 0.02 0.45 0.32
-6.0: 0.69 0.28 0.10 0.08 0.02 0.38 0.31
-5.8: 0.67 0.28 0.10 0.08 0.03 0.37 0.30
-5.6: 0.71 0.28 0.15 0.08 0.03 0.43 0.29
-5.4: 0.69 0.26 0.17 0.07 0.03 0.41 0.28
-5.2: 0.80 0.31 0.19 0.07 0.04 0.41 0.38
-5.0: 0.89 0.36 0.21 0.07 0.04 0.46 0.42
-4.8: 0.96 0.38 0.27 0.06 0.05 0.51 0.45
-4.6: 1.07 0.45 0.27 0.07 0.05 0.49 0.58
-4.4: 1.03 0.46 0.20 0.09 0.05 0.42 0.61
-4.2: 0.87 0.41 0.14 0.07 0.05 0.32 0.55
-4.0: 0.77 0.36 0.12 0.06 0.05 0.31 0.45
-3.8: 0.65 0.29 0.12 0.06 0.05 0.32 0.33
-3.6: 0.65 0.24 0.10 0.10 0.07 0.38 0.26
-3.4: 0.52 0.16 0.07 0.14 0.06 0.36 0.16
-3.2: 0.46 0.10 0.04 0.20 0.05 0.37 0.10
-3.0: 0.53 0.09 0.04 0.27 0.05 0.44 0.09
-2.8: 0.70 0.10 0.05 0.33 0.13 0.60 0.11
-2.6: 1.11 0.11 0.07 0.43 0.35 0.93 0.18
-2.4: 1.32 0.13 0.08 0.48 0.47 1.04 0.28
-2.2: 1.34 0.13 0.07 0.46 0.53 0.91 0.43
-2.0: 1.32 0.13 0.05 0.40 0.61 0.81 0.51
-1.8: 1.44 0.14 0.05 0.41 0.72 0.70 0.74
-1.6: 1.84 0.17 0.06 0.53 0.93 0.73 1.12
-1.4: 1.80 0.19 0.06 0.45 0.97 0.58 1.23
-1.2: 1.36 0.18 0.07 0.33 0.66 0.47 0.88
-1.0: 1.03 0.19 0.06 0.30 0.38 0.47 0.56
-0.8: 0.62 0.14 0.04 0.13 0.24 0.40 0.22
-0.6: 0.51 0.13 0.04 0.07 0.21 0.38 0.13
-0.4: 0.47 0.11 0.05 0.04 0.22 0.34 0.13
-0.2: 0.38 0.09 0.03 0.03 0.18 0.27 0.11
0.0: 0.16 0.03 0.03 0.01 0.07 0.09 0.07
0.2: 0.25 0.01 0.19 0.02 0.01 0.00 0.25
0.4: 0.31 0.02 0.23 0.02 0.01 0.00 0.31
0.6: 0.49 0.02 0.37 0.02 0.01 0.00 0.49
0.8: 0.51 0.03 0.39 0.02 0.01 0.00 0.51
1.0: 0.28 0.02 0.21 0.01 0.01 0.00 0.28
1.2: 0.47 0.03 0.35 0.04 0.01 0.00 0.47
1.4: 0.63 0.04 0.37 0.14 0.01 0.00 0.63
1.6: 0.35 0.03 0.09 0.19 0.01 0.00 0.35
1.8: 0.21 0.02 0.07 0.09 0.01 0.00 0.21
2.0: 0.28 0.03 0.10 0.10 0.01 0.00 0.28
2.2: 0.36 0.04 0.12 0.13 0.01 0.01 0.35
2.4: 0.40 0.06 0.14 0.14 0.01 0.01 0.39
2.6: 0.47 0.08 0.20 0.12 0.01 0.02 0.46
2.8: 0.46 0.09 0.17 0.13 0.02 0.03 0.43
3.0: 0.38 0.08 0.12 0.11 0.02 0.04 0.34
3.2: 0.24 0.05 0.03 0.04 0.03 0.13 0.11
3.4: 0.21 0.04 0.01 0.00 0.04 0.17 0.04
3.6: 0.28 0.05 0.01 0.00 0.05 0.18 0.10
3.8: 0.23 0.04 0.01 0.00 0.04 0.11 0.12
4.0: 0.20 0.04 0.01 0.00 0.03 0.05 0.14
4.2: 0.21 0.04 0.02 0.00 0.03 0.05 0.17
4.4: 0.18 0.04 0.02 0.00 0.02 0.03 0.15
4.6: 0.09 0.01 0.00 0.00 0.01 0.03 0.05
4.8: 0.05 0.01 0.00 0.00 0.00 0.04 0.01
5.0: 0.06 0.01 0.00 0.00 0.01 0.03 0.03
5.2: 0.03 0.00 0.00 0.00 0.00 0.01 0.03
5.4: 0.05 0.01 0.00 0.00 0.00 0.03 0.02
5.6: 0.06 0.01 0.00 0.00 0.00 0.04 0.02
5.8: 0.05 0.01 0.00 0.00 0.00 0.03 0.01
6.0: 0.04 0.01 0.00 0.00 0.00 0.03 0.01
6.2: 0.05 0.01 0.00 0.00 0.00 0.04 0.01
6.4: 0.15 0.02 0.00 0.00 0.01 0.11 0.04
6.6: 0.22 0.03 0.00 0.00 0.01 0.15 0.07
6.8: 0.25 0.04 0.00 0.00 0.02 0.15 0.10
7.0: 0.20 0.02 0.00 0.00 0.01 0.09 0.11
7.2: 0.18 0.02 0.00 0.00 0.01 0.09 0.08
7.4: 0.21 0.03 0.00 0.00 0.01 0.12 0.09
7.6: 0.22 0.03 0.00 0.00 0.01 0.13 0.08
7.8: 0.27 0.04 0.00 0.00 0.01 0.13 0.14
8.0: 0.23 0.03 0.00 0.00 0.01 0.11 0.12
8.2: 0.18 0.03 0.00 0.00 0.01 0.11 0.07
8.4: 0.21 0.03 0.00 0.00 0.01 0.12 0.09
8.6: 0.27 0.04 0.00 0.00 0.01 0.13 0.14
8.8: 0.21 0.03 0.00 0.00 0.00 0.12 0.09
9.0: 0.27 0.04 0.00 0.00 0.01 0.15 0.13
9.2: 0.28 0.04 0.00 0.00 0.01 0.15 0.12
9.4: 0.28 0.04 0.00 0.00 0.01 0.17 0.11
9.6: 0.26 0.04 0.00 0.00 0.01 0.14 0.12
9.8: 0.25 0.03 0.00 0.00 0.01 0.09 0.16
10.0: 0.27 0.04 0.00 0.00 0.01 0.11 0.17
10.2: 0.31 0.05 0.00 0.00 0.01 0.14 0.17
10.4: 0.28 0.05 0.00 0.00 0.00 0.15 0.12
10.6: 0.19 0.04 0.00 0.00 0.00 0.12 0.07
10.8: 0.22 0.04 0.00 0.00 0.01 0.14 0.07
11.0: 0.26 0.05 0.00 0.00 0.01 0.15 0.11
11.2: 0.36 0.06 0.00 0.01 0.01 0.22 0.14
11.4: 0.34 0.06 0.00 0.01 0.01 0.20 0.14
11.6: 0.33 0.06 0.00 0.01 0.01 0.16 0.17

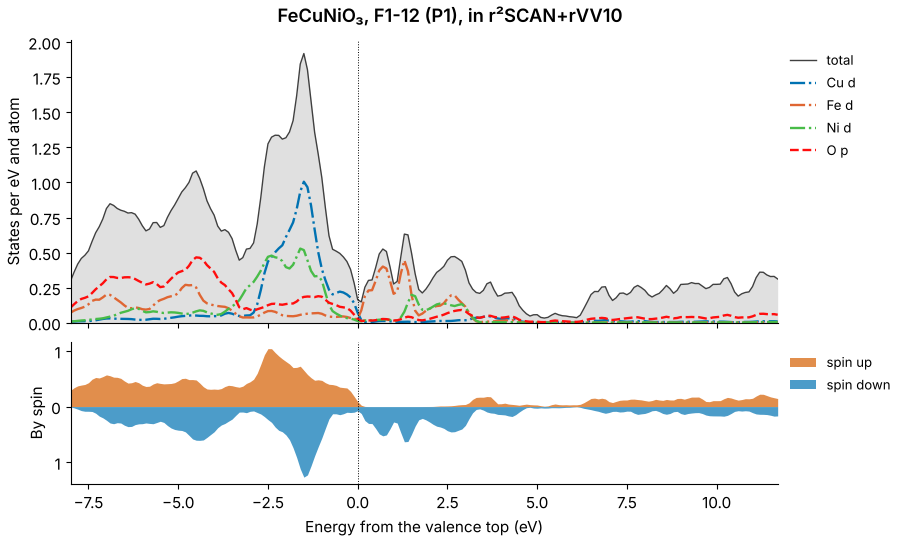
Density of states of F1-12, smeared by 0.1 eV. The gap on the k-mesh is 0.13 eV. The valence top has most weight on O p, and the conduction bottom on Fe d. No bands along a path were calculated for this cell of 48 atoms.

F1-4, an ordering of polymorph F1, has 48 atoms in the cell that was calculated.
Its relaxation, from the learned potential's structure, with the volume in Å³/atom, the pressure in GPa, the largest force in eV/Å and the energy in meV/atom above the last step's:
10.480 +0.60 0.546 +2.01
10.711 -3.96 1.732 +11.73
10.534 -0.37 1.795 +15.11
10.492 -0.65 0.983 +5.43
10.482 0.00 1.769 +12.33
10.484 -0.05 1.334 +8.68
10.505 -0.98 0.873 +3.56
10.481 -0.23 0.049 +0.07
10.472 +0.16 0.038 +0.05
10.475 +0.10 0.012 0.00
Relaxed:
C2; a 10.370, b 5.968, c 16.340, α 90.0, β 96.1, γ 90.0
Fe 4c 0.859 0.248 0.654
Fe 4c 0.891 0.999 0.346
Fe 4c 0.749 0.250 0.999
Fe 2a 0.000 0.000 0.000
Fe 2a 0.000 0.501 0.000
Cu 4c 0.803 0.998 0.823
Cu 4c 0.695 0.003 0.177
Cu 4c 0.554 0.752 0.824
Cu 4c 0.553 0.249 0.823
Ni 4c 0.750 0.000 0.501
Ni 4c 0.641 0.251 0.350
Ni 4c 0.609 0.001 0.650
Ni 2b 0.000 0.251 0.500
Ni 2b 0.000 0.748 0.500
O 4c 0.680 0.254 0.573
O 4c 0.786 0.002 0.711
O 4c 0.715 0.998 0.289
O 4c 0.822 0.245 0.428
O 4c 0.822 0.999 0.935
O 4c 0.677 0.001 0.065
O 4c 0.930 0.003 0.573
O 4c 0.927 0.498 0.572
O 4c 0.534 0.749 0.711
O 4c 0.573 0.750 0.936
O 4c 0.536 0.252 0.711
O 4c 0.572 0.250 0.935
Fe has 6 O at 1.93–2.17 Å; Cu has 2 O at 1.82–1.83 Å; Ni has 6 O at 1.99–2.16 Å.
By those neighbours, the Fe polyhedra share edges with one another and form chains and sheets; no two Cu share an anion; the Ni polyhedra share corners and edges with one another and form sheets. All the bonds between cations and anions together form a three-dimensional network.

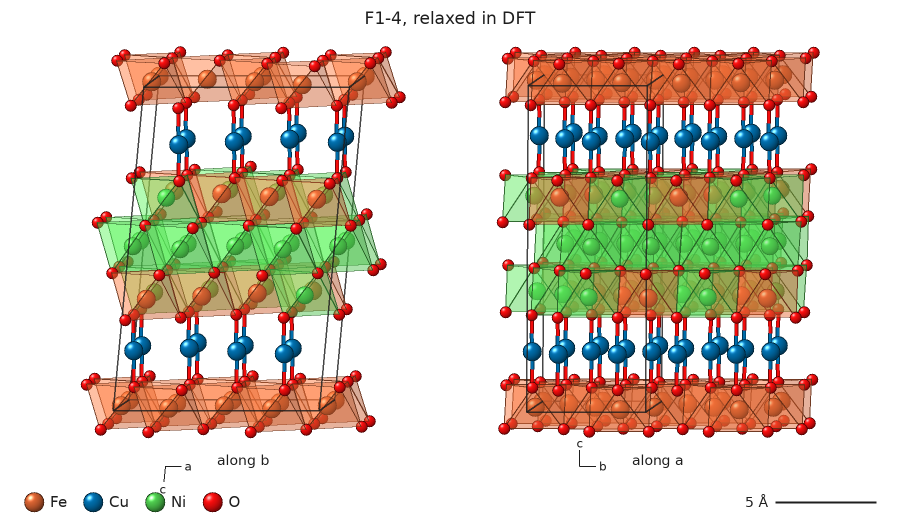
F1-4, relaxed in DFT, seen along b (left) and along a (right), with its conventional cell outlined. Polyhedra are drawn round Fe and Ni.

Volume 10.48 Å³/atom. Energy +0.2 meV/atom above DFT's lowest, where the learned potential had +0.5 above its own lowest of these.
On the final k-mesh, 5×5×2, the largest force is 0.016 eV/Å.
The gap is 0.36 eV, and the smallest direct one 0.44 eV.
The valence top lies at k = (0.000, 0.000, 0.000) in the calculated cell's axes in the up spin, and is 45% O p, 24% Cu d, 15% Ni d and 15% Fe d, 2-fold degenerate or nearly so. Its inverse masses along x, y and z, as a mean over those bands, are 0.81, 0.82 and 0.60 per electron mass.
The conduction bottom lies at k = (0.000, 0.000, 0.500) in the calculated cell's axes in the down spin, and is 81% Fe d, 7% Cu d and 5% O p. Its inverse masses along x, y and z are 0.12, 0.47 and -0.06 per electron mass.
The net moment's size is 56.00 μB for the 48 atoms, with O 0.29 to 0.32, Fe 4.07 to 4.09, Ni 1.70 and Cu 0.12 to 0.14 in the atoms' spheres.
The relaxation and the bands in r²SCAN+rVV10 took 8859 s on 60 CPU cores (AMD EPYC).
The bands nearest the valence top, in eV from it, for the up spin:
Γ: -0.17 -0.17 -0.10 -0.07 -0.07 -0.03 0.00 0.00 2.11 3.24 3.27 3.30 3.33 3.35 3.39 3.41
C: -0.59 -0.56 -0.52 -0.52 -0.49 -0.48 -0.10 -0.09 3.43 3.44 3.46 3.64 3.65 3.68 5.65 5.69
C_2: -0.59 -0.56 -0.52 -0.52 -0.49 -0.48 -0.10 -0.09 3.43 3.44 3.46 3.64 3.65 3.68 5.65 5.69
Y_2: -0.47 -0.47 -0.38 -0.37 -0.27 -0.26 -0.19 -0.18 3.28 3.28 3.56 3.56 3.98 3.99 4.10 4.11
M_2: -0.51 -0.49 -0.41 -0.39 -0.32 -0.31 -0.15 -0.15 3.23 3.23 3.62 3.62 3.98 3.98 4.11 4.11
D: -0.62 -0.58 -0.54 -0.49 -0.47 -0.46 -0.10 -0.09 3.44 3.46 3.48 3.62 3.64 3.65 5.60 5.63
D_2: -0.62 -0.58 -0.54 -0.49 -0.47 -0.46 -0.10 -0.09 3.44 3.46 3.48 3.62 3.64 3.65 5.60 5.63
A: -0.18 -0.10 -0.08 -0.08 -0.07 -0.06 -0.02 -0.02 2.38 2.57 3.27 3.30 3.33 3.35 3.39 3.41
L_2: -0.47 -0.44 -0.43 -0.33 -0.31 -0.27 -0.21 -0.18 3.27 3.29 3.56 3.58 3.96 3.99 4.09 4.13
V_2: -0.52 -0.49 -0.46 -0.43 -0.31 -0.28 -0.18 -0.12 3.23 3.25 3.61 3.63 3.96 3.99 4.09 4.12
0.2 of the way from Γ to C: -0.22 -0.22 -0.19 -0.17 -0.16 -0.09 -0.03 -0.03 2.24 3.29 3.29 3.30 3.42 3.46 3.52 3.53
0.4 of the way from Γ to C: -0.37 -0.35 -0.29 -0.25 -0.24 -0.21 -0.12 -0.04 2.55 3.39 3.39 3.42 3.64 3.65 3.75 3.81
0.6 of the way from Γ to C: -0.53 -0.44 -0.40 -0.32 -0.31 -0.24 -0.18 -0.06 2.90 3.49 3.50 3.55 3.69 3.69 4.25 4.30
0.8 of the way from Γ to C: -0.67 -0.55 -0.49 -0.42 -0.40 -0.38 -0.14 -0.07 3.21 3.51 3.52 3.62 3.67 3.68 4.90 4.94
0.2 of the way from C_2 to Y_2: -0.59 -0.59 -0.54 -0.51 -0.44 -0.42 -0.12 -0.07 3.40 3.40 3.55 3.62 3.64 3.68 5.26 5.29
0.4 of the way from C_2 to Y_2: -0.59 -0.56 -0.52 -0.49 -0.35 -0.33 -0.17 -0.07 3.35 3.35 3.60 3.60 3.67 3.70 4.85 4.93
0.6 of the way from C_2 to Y_2: -0.56 -0.51 -0.46 -0.42 -0.27 -0.25 -0.23 -0.10 3.31 3.31 3.58 3.58 3.75 3.78 4.49 4.61
0.8 of the way from C_2 to Y_2: -0.55 -0.42 -0.40 -0.36 -0.34 -0.21 -0.20 -0.16 3.29 3.29 3.57 3.57 3.84 3.92 4.20 4.33
0.2 of the way from Y_2 to Γ: -0.44 -0.44 -0.43 -0.32 -0.25 -0.24 -0.18 -0.16 3.07 3.37 3.52 3.60 3.90 3.90 4.06 4.07
0.4 of the way from Y_2 to Γ: -0.46 -0.36 -0.35 -0.30 -0.21 -0.20 -0.14 -0.13 2.78 3.35 3.44 3.62 3.71 3.72 3.92 3.92
0.6 of the way from Y_2 to Γ: -0.31 -0.27 -0.25 -0.24 -0.15 -0.15 -0.11 -0.07 2.46 3.29 3.35 3.49 3.50 3.59 3.70 3.71
0.8 of the way from Y_2 to Γ: -0.20 -0.18 -0.16 -0.11 -0.09 -0.09 -0.07 -0.02 2.21 3.26 3.27 3.35 3.36 3.45 3.49 3.51
0.2 of the way from Γ to M_2: -0.21 -0.20 -0.16 -0.12 -0.08 -0.08 -0.07 -0.03 2.21 3.23 3.26 3.35 3.37 3.44 3.48 3.50
0.4 of the way from Γ to M_2: -0.30 -0.29 -0.23 -0.23 -0.17 -0.12 -0.12 -0.10 2.47 3.30 3.31 3.49 3.51 3.58 3.69 3.70
0.6 of the way from Γ to M_2: -0.40 -0.40 -0.33 -0.31 -0.22 -0.19 -0.19 -0.12 2.78 3.35 3.43 3.61 3.71 3.73 3.91 3.92
0.8 of the way from Γ to M_2: -0.49 -0.44 -0.42 -0.37 -0.27 -0.27 -0.19 -0.12 3.05 3.34 3.55 3.64 3.90 3.90 4.06 4.07
0.2 of the way from M_2 to D: -0.53 -0.51 -0.48 -0.45 -0.31 -0.19 -0.17 -0.17 3.25 3.25 3.62 3.62 3.83 3.92 4.21 4.34
0.4 of the way from M_2 to D: -0.63 -0.57 -0.53 -0.49 -0.24 -0.23 -0.22 -0.11 3.28 3.28 3.62 3.62 3.74 3.78 4.51 4.63
0.6 of the way from M_2 to D: -0.63 -0.60 -0.57 -0.52 -0.32 -0.32 -0.15 -0.08 3.34 3.34 3.62 3.62 3.67 3.69 4.89 4.97
0.8 of the way from M_2 to D: -0.65 -0.59 -0.57 -0.51 -0.41 -0.41 -0.11 -0.08 3.40 3.40 3.55 3.62 3.64 3.67 5.33 5.34
0.2 of the way from D_2 to A: -0.60 -0.55 -0.48 -0.43 -0.41 -0.35 -0.14 -0.07 3.26 3.51 3.53 3.54 3.67 3.67 4.85 4.89
0.4 of the way from D_2 to A: -0.56 -0.48 -0.37 -0.32 -0.28 -0.22 -0.15 -0.07 3.04 3.29 3.48 3.48 3.70 3.70 4.22 4.26
0.6 of the way from D_2 to A: -0.44 -0.42 -0.25 -0.22 -0.17 -0.14 -0.12 -0.07 2.82 2.90 3.39 3.39 3.64 3.64 3.74 3.79
0.8 of the way from D_2 to A: -0.18 -0.17 -0.15 -0.14 -0.13 -0.07 -0.07 -0.07 2.53 2.64 3.31 3.31 3.41 3.45 3.51 3.52
0.2 of the way from A to Γ: -0.18 -0.11 -0.10 -0.07 -0.05 -0.05 -0.02 -0.02 2.32 2.65 3.27 3.30 3.33 3.35 3.39 3.41
0.4 of the way from A to Γ: -0.15 -0.13 -0.12 -0.06 -0.04 -0.03 -0.03 -0.02 2.24 2.80 3.27 3.30 3.33 3.35 3.39 3.41
0.6 of the way from A to Γ: -0.16 -0.15 -0.12 -0.06 -0.05 -0.03 -0.02 -0.01 2.17 2.96 3.27 3.30 3.33 3.35 3.39 3.41
0.8 of the way from A to Γ: -0.18 -0.18 -0.10 -0.07 -0.06 -0.03 -0.01 0.00 2.12 3.13 3.27 3.30 3.33 3.35 3.39 3.41
0.2 of the way from L_2 to Γ: -0.46 -0.44 -0.41 -0.32 -0.29 -0.25 -0.23 -0.15 3.13 3.34 3.43 3.64 3.88 3.91 4.04 4.08
0.4 of the way from L_2 to Γ: -0.42 -0.41 -0.34 -0.31 -0.24 -0.23 -0.20 -0.11 2.85 3.30 3.37 3.62 3.69 3.73 3.89 3.94
0.6 of the way from L_2 to Γ: -0.30 -0.29 -0.27 -0.23 -0.22 -0.17 -0.13 -0.06 2.50 3.23 3.32 3.48 3.52 3.58 3.67 3.71
0.8 of the way from L_2 to Γ: -0.22 -0.18 -0.17 -0.15 -0.10 -0.08 -0.06 -0.02 2.22 3.21 3.27 3.33 3.37 3.44 3.49 3.51
0.2 of the way from Γ to V_2: -0.20 -0.19 -0.19 -0.14 -0.09 -0.07 -0.06 -0.03 2.21 3.27 3.28 3.33 3.37 3.44 3.49 3.51
0.4 of the way from Γ to V_2: -0.29 -0.27 -0.26 -0.24 -0.17 -0.16 -0.13 -0.09 2.46 3.31 3.38 3.48 3.52 3.59 3.67 3.71
0.6 of the way from Γ to V_2: -0.44 -0.38 -0.34 -0.29 -0.26 -0.20 -0.16 -0.13 2.76 3.38 3.50 3.61 3.69 3.73 3.89 3.94
0.8 of the way from Γ to V_2: -0.51 -0.46 -0.40 -0.38 -0.31 -0.25 -0.18 -0.12 3.03 3.37 3.58 3.62 3.88 3.91 4.04 4.08
The bands nearest the valence top, in eV from it, for the down spin:
Γ: -0.78 -0.77 -0.35 -0.34 -0.32 -0.13 -0.11 -0.08 0.36 0.37 0.48 0.59 0.60 0.60 0.62 0.71
C: -0.99 -0.98 -0.97 -0.95 -0.93 -0.93 -0.19 -0.19 0.56 0.57 0.73 0.74 0.80 0.80 0.82 0.86
C_2: -0.99 -0.98 -0.97 -0.95 -0.93 -0.93 -0.19 -0.19 0.56 0.57 0.73 0.74 0.80 0.80 0.82 0.86
Y_2: -0.96 -0.95 -0.94 -0.91 -0.41 -0.40 -0.29 -0.28 0.61 0.63 0.66 0.70 0.74 0.75 0.76 0.78
M_2: -1.00 -0.98 -0.90 -0.87 -0.41 -0.40 -0.30 -0.28 0.61 0.63 0.66 0.70 0.73 0.75 0.76 0.79
D: -1.00 -0.98 -0.97 -0.97 -0.93 -0.92 -0.19 -0.19 0.55 0.57 0.73 0.74 0.80 0.80 0.83 0.86
D_2: -1.00 -0.98 -0.97 -0.97 -0.93 -0.92 -0.19 -0.19 0.55 0.57 0.73 0.74 0.80 0.80 0.83 0.86
A: -0.81 -0.81 -0.35 -0.33 -0.32 -0.13 -0.12 -0.08 0.36 0.40 0.47 0.59 0.59 0.60 0.60 0.72
L_2: -0.97 -0.93 -0.91 -0.91 -0.43 -0.42 -0.31 -0.30 0.38 0.62 0.63 0.70 0.71 0.72 0.77 0.79
V_2: -0.97 -0.94 -0.92 -0.90 -0.43 -0.42 -0.31 -0.30 0.38 0.63 0.63 0.70 0.70 0.73 0.77 0.79
0.2 of the way from Γ to C: -0.84 -0.81 -0.41 -0.41 -0.31 -0.21 -0.20 -0.10 0.39 0.39 0.53 0.60 0.61 0.63 0.65 0.72
0.4 of the way from Γ to C: -0.94 -0.88 -0.60 -0.60 -0.41 -0.41 -0.28 -0.12 0.41 0.43 0.60 0.61 0.66 0.72 0.73 0.77
0.6 of the way from Γ to C: -0.96 -0.93 -0.80 -0.80 -0.66 -0.66 -0.24 -0.15 0.45 0.47 0.67 0.68 0.72 0.75 0.79 0.81
0.8 of the way from Γ to C: -0.96 -0.95 -0.92 -0.91 -0.88 -0.88 -0.21 -0.18 0.50 0.51 0.72 0.73 0.79 0.81 0.81 0.83
0.2 of the way from C_2 to Y_2: -0.98 -0.95 -0.94 -0.93 -0.92 -0.86 -0.19 -0.19 0.59 0.60 0.73 0.74 0.79 0.79 0.81 0.84
0.4 of the way from C_2 to Y_2: -0.97 -0.94 -0.94 -0.93 -0.80 -0.69 -0.20 -0.19 0.61 0.63 0.74 0.74 0.76 0.76 0.79 0.80
0.6 of the way from C_2 to Y_2: -0.96 -0.95 -0.94 -0.92 -0.66 -0.52 -0.24 -0.20 0.63 0.66 0.69 0.70 0.74 0.74 0.77 0.79
0.8 of the way from C_2 to Y_2: -0.96 -0.95 -0.94 -0.91 -0.53 -0.38 -0.31 -0.23 0.63 0.64 0.66 0.69 0.74 0.75 0.76 0.78
0.2 of the way from Y_2 to Γ: -0.97 -0.96 -0.93 -0.92 -0.40 -0.39 -0.28 -0.28 0.57 0.61 0.66 0.67 0.73 0.75 0.76 0.79
0.4 of the way from Y_2 to Γ: -0.97 -0.93 -0.89 -0.77 -0.38 -0.38 -0.24 -0.24 0.53 0.55 0.56 0.68 0.70 0.72 0.78 0.80
0.6 of the way from Y_2 to Γ: -0.93 -0.84 -0.64 -0.43 -0.35 -0.35 -0.19 -0.18 0.47 0.47 0.51 0.65 0.66 0.66 0.76 0.77
0.8 of the way from Y_2 to Γ: -0.83 -0.80 -0.42 -0.34 -0.34 -0.20 -0.14 -0.13 0.39 0.40 0.49 0.61 0.62 0.62 0.65 0.72
0.2 of the way from Γ to M_2: -0.82 -0.80 -0.42 -0.34 -0.34 -0.20 -0.14 -0.13 0.39 0.40 0.49 0.61 0.62 0.63 0.65 0.73
0.4 of the way from Γ to M_2: -0.92 -0.87 -0.64 -0.43 -0.36 -0.35 -0.19 -0.18 0.46 0.47 0.51 0.66 0.66 0.67 0.75 0.77
0.6 of the way from Γ to M_2: -0.95 -0.92 -0.91 -0.77 -0.38 -0.38 -0.24 -0.24 0.53 0.55 0.56 0.68 0.71 0.72 0.78 0.80
0.8 of the way from Γ to M_2: -1.00 -0.98 -0.91 -0.89 -0.40 -0.39 -0.28 -0.27 0.57 0.61 0.65 0.68 0.73 0.75 0.76 0.80
0.2 of the way from M_2 to D: -0.99 -0.98 -0.91 -0.88 -0.53 -0.39 -0.30 -0.23 0.62 0.65 0.66 0.70 0.74 0.75 0.77 0.79
0.4 of the way from M_2 to D: -0.98 -0.97 -0.92 -0.90 -0.67 -0.53 -0.23 -0.20 0.62 0.66 0.69 0.71 0.74 0.75 0.77 0.79
0.6 of the way from M_2 to D: -0.97 -0.96 -0.94 -0.92 -0.81 -0.71 -0.20 -0.19 0.60 0.64 0.73 0.74 0.76 0.76 0.80 0.81
0.8 of the way from M_2 to D: -0.97 -0.96 -0.94 -0.94 -0.92 -0.89 -0.19 -0.18 0.58 0.60 0.73 0.74 0.79 0.79 0.82 0.85
0.2 of the way from D_2 to A: -0.96 -0.95 -0.93 -0.92 -0.86 -0.86 -0.21 -0.18 0.50 0.51 0.72 0.72 0.78 0.79 0.81 0.83
0.4 of the way from D_2 to A: -0.94 -0.94 -0.80 -0.80 -0.64 -0.64 -0.25 -0.15 0.45 0.46 0.67 0.68 0.72 0.74 0.80 0.81
0.6 of the way from D_2 to A: -0.90 -0.89 -0.60 -0.59 -0.40 -0.40 -0.28 -0.12 0.41 0.42 0.60 0.62 0.65 0.71 0.74 0.77
0.8 of the way from D_2 to A: -0.85 -0.83 -0.41 -0.40 -0.31 -0.20 -0.20 -0.10 0.37 0.40 0.52 0.60 0.61 0.63 0.65 0.73
0.2 of the way from A to Γ: -0.81 -0.81 -0.35 -0.33 -0.32 -0.13 -0.12 -0.08 0.36 0.39 0.48 0.59 0.59 0.60 0.60 0.72
0.4 of the way from A to Γ: -0.80 -0.80 -0.35 -0.33 -0.32 -0.13 -0.12 -0.08 0.36 0.39 0.48 0.59 0.59 0.60 0.61 0.72
0.6 of the way from A to Γ: -0.79 -0.79 -0.35 -0.34 -0.32 -0.13 -0.11 -0.08 0.36 0.38 0.48 0.59 0.60 0.60 0.61 0.71
0.8 of the way from A to Γ: -0.78 -0.78 -0.35 -0.34 -0.32 -0.13 -0.11 -0.08 0.36 0.37 0.48 0.59 0.60 0.60 0.62 0.71
0.2 of the way from L_2 to Γ: -0.98 -0.94 -0.92 -0.91 -0.42 -0.41 -0.29 -0.29 0.38 0.59 0.64 0.67 0.71 0.75 0.76 0.80
0.4 of the way from L_2 to Γ: -0.95 -0.89 -0.88 -0.77 -0.40 -0.39 -0.26 -0.25 0.38 0.56 0.56 0.67 0.68 0.73 0.78 0.79
0.6 of the way from L_2 to Γ: -0.92 -0.84 -0.63 -0.44 -0.37 -0.35 -0.20 -0.18 0.38 0.47 0.56 0.59 0.66 0.66 0.74 0.77
0.8 of the way from L_2 to Γ: -0.83 -0.80 -0.41 -0.35 -0.33 -0.20 -0.14 -0.11 0.37 0.40 0.51 0.59 0.62 0.62 0.64 0.72
0.2 of the way from Γ to V_2: -0.82 -0.80 -0.41 -0.35 -0.33 -0.21 -0.14 -0.11 0.37 0.39 0.51 0.59 0.62 0.62 0.64 0.72
0.4 of the way from Γ to V_2: -0.92 -0.86 -0.63 -0.44 -0.37 -0.35 -0.20 -0.18 0.38 0.47 0.56 0.60 0.66 0.67 0.74 0.77
0.6 of the way from Γ to V_2: -0.96 -0.92 -0.89 -0.77 -0.40 -0.39 -0.26 -0.24 0.38 0.55 0.57 0.67 0.68 0.72 0.78 0.79
0.8 of the way from Γ to V_2: -0.99 -0.95 -0.93 -0.91 -0.42 -0.41 -0.29 -0.29 0.38 0.59 0.64 0.67 0.70 0.76 0.76 0.80
The density of states per eV and atom, smeared by 0.1 eV, against the energy in eV from the valence top. An orbital's share counts only what lies in the atoms' spheres. Energies with no states are left out. Columns: total, O p, Fe d, Ni d, Cu p, Cu d, up, down.
-8.0: 0.20 0.07 0.04 0.01 0.00 0.01 0.20 0.00
-7.8: 0.36 0.13 0.08 0.01 0.00 0.01 0.35 0.01
-7.6: 0.42 0.16 0.10 0.01 0.00 0.01 0.38 0.04
-7.4: 0.48 0.18 0.11 0.02 0.00 0.01 0.39 0.10
-7.2: 0.68 0.25 0.19 0.02 0.00 0.02 0.59 0.09
-7.0: 0.85 0.32 0.22 0.03 0.00 0.03 0.64 0.21
-6.8: 0.90 0.35 0.21 0.05 0.00 0.04 0.59 0.31
-6.6: 0.73 0.29 0.15 0.05 0.01 0.02 0.45 0.28
-6.4: 0.68 0.28 0.10 0.06 0.01 0.02 0.36 0.31
-6.2: 0.87 0.36 0.11 0.11 0.01 0.03 0.47 0.40
-6.0: 0.77 0.32 0.10 0.10 0.01 0.02 0.43 0.35
-5.8: 0.70 0.28 0.10 0.10 0.01 0.02 0.41 0.29
-5.6: 0.70 0.27 0.13 0.09 0.01 0.03 0.39 0.31
-5.4: 0.63 0.24 0.15 0.07 0.00 0.03 0.39 0.24
-5.2: 0.65 0.26 0.14 0.05 0.01 0.03 0.37 0.28
-5.0: 0.74 0.30 0.17 0.06 0.01 0.04 0.42 0.32
-4.8: 1.05 0.40 0.31 0.07 0.01 0.06 0.56 0.49
-4.6: 1.12 0.44 0.32 0.07 0.01 0.06 0.55 0.57
-4.4: 1.03 0.45 0.23 0.08 0.01 0.05 0.45 0.58
-4.2: 0.97 0.45 0.16 0.09 0.01 0.05 0.36 0.61
-4.0: 0.86 0.41 0.14 0.07 0.01 0.05 0.34 0.52
-3.8: 0.72 0.34 0.12 0.06 0.01 0.05 0.31 0.41
-3.6: 0.61 0.27 0.09 0.05 0.01 0.06 0.30 0.31
-3.4: 0.55 0.19 0.07 0.11 0.01 0.07 0.33 0.22
-3.2: 0.45 0.11 0.05 0.17 0.00 0.04 0.35 0.10
-3.0: 0.54 0.10 0.05 0.25 0.00 0.05 0.43 0.10
-2.8: 0.57 0.09 0.05 0.29 0.00 0.07 0.49 0.08
-2.6: 0.82 0.10 0.07 0.28 0.00 0.24 0.68 0.14
-2.4: 1.28 0.12 0.09 0.40 0.01 0.51 1.00 0.28
-2.2: 1.49 0.15 0.07 0.63 0.01 0.47 1.16 0.33
-2.0: 1.40 0.14 0.05 0.50 0.01 0.57 0.96 0.44
-1.8: 1.26 0.13 0.04 0.30 0.00 0.67 0.70 0.56
-1.6: 1.51 0.14 0.05 0.37 0.00 0.82 0.70 0.81
-1.4: 2.04 0.19 0.06 0.54 0.00 1.10 0.69 1.35
-1.2: 1.80 0.21 0.07 0.56 0.00 0.82 0.44 1.37
-1.0: 1.21 0.20 0.07 0.39 0.00 0.43 0.49 0.72
-0.8: 0.65 0.16 0.05 0.12 0.00 0.24 0.43 0.22
-0.6: 0.52 0.15 0.05 0.07 0.00 0.19 0.43 0.09
-0.4: 0.53 0.13 0.05 0.06 0.00 0.23 0.38 0.14
-0.2: 0.53 0.12 0.05 0.04 0.00 0.25 0.36 0.17
0.0: 0.14 0.03 0.01 0.01 0.00 0.07 0.11 0.03
0.2: 0.01 0.00 0.01 0.00 0.00 0.00 0.00 0.01
0.4: 0.11 0.01 0.08 0.00 0.00 0.00 0.00 0.11
0.6: 0.36 0.02 0.27 0.01 0.00 0.01 0.00 0.36
0.8: 0.77 0.04 0.59 0.04 0.00 0.02 0.00 0.77
1.0: 0.52 0.03 0.40 0.02 0.00 0.01 0.00 0.52
1.2: 0.33 0.02 0.27 0.01 0.00 0.01 0.00 0.33
1.4: 0.45 0.02 0.34 0.04 0.00 0.01 0.00 0.45
1.6: 0.40 0.03 0.14 0.18 0.00 0.01 0.00 0.40
1.8: 0.36 0.02 0.08 0.20 0.00 0.01 0.00 0.36
2.0: 0.27 0.02 0.09 0.11 0.00 0.01 0.00 0.27
2.2: 0.32 0.03 0.14 0.09 0.00 0.01 0.00 0.31
2.4: 0.41 0.05 0.15 0.13 0.00 0.01 0.01 0.40
2.6: 0.46 0.07 0.19 0.13 0.00 0.01 0.01 0.45
2.8: 0.44 0.08 0.18 0.11 0.00 0.02 0.02 0.42
3.0: 0.44 0.09 0.15 0.12 0.00 0.02 0.03 0.40
3.2: 0.32 0.07 0.07 0.10 0.01 0.02 0.06 0.26
3.4: 0.25 0.05 0.01 0.03 0.02 0.04 0.18 0.07
3.6: 0.30 0.05 0.01 0.00 0.04 0.05 0.23 0.07
3.8: 0.22 0.04 0.01 0.00 0.03 0.03 0.11 0.11
4.0: 0.22 0.04 0.02 0.01 0.03 0.03 0.06 0.16
4.2: 0.19 0.04 0.02 0.00 0.03 0.03 0.05 0.14
4.4: 0.22 0.05 0.02 0.00 0.03 0.03 0.03 0.19
4.6: 0.10 0.02 0.01 0.00 0.02 0.01 0.01 0.08
4.8: 0.06 0.01 0.00 0.00 0.01 0.00 0.05 0.01
5.0: 0.06 0.01 0.00 0.00 0.01 0.01 0.04 0.02
5.2: 0.05 0.01 0.00 0.00 0.01 0.00 0.01 0.03
5.4: 0.02 0.00 0.00 0.00 0.00 0.00 0.00 0.01
5.6: 0.05 0.01 0.00 0.00 0.00 0.00 0.03 0.02
5.8: 0.06 0.01 0.00 0.00 0.00 0.00 0.04 0.02
6.0: 0.05 0.01 0.00 0.00 0.00 0.00 0.04 0.01
6.2: 0.04 0.01 0.00 0.00 0.00 0.00 0.03 0.01
6.4: 0.06 0.01 0.00 0.00 0.00 0.00 0.05 0.01
6.6: 0.20 0.03 0.00 0.00 0.02 0.01 0.14 0.06
6.8: 0.24 0.03 0.00 0.00 0.02 0.02 0.15 0.09
7.0: 0.22 0.03 0.00 0.00 0.01 0.02 0.12 0.11
7.2: 0.17 0.02 0.00 0.00 0.01 0.01 0.08 0.09
7.4: 0.20 0.03 0.00 0.00 0.01 0.01 0.10 0.09
7.6: 0.22 0.03 0.00 0.00 0.01 0.01 0.14 0.08
7.8: 0.20 0.03 0.00 0.00 0.01 0.01 0.13 0.07
8.0: 0.30 0.04 0.00 0.00 0.02 0.01 0.16 0.14
8.2: 0.21 0.03 0.00 0.00 0.01 0.01 0.08 0.13
8.4: 0.16 0.02 0.00 0.00 0.00 0.00 0.09 0.07
8.6: 0.27 0.04 0.00 0.00 0.01 0.01 0.15 0.12
8.8: 0.25 0.04 0.00 0.00 0.01 0.01 0.12 0.13
9.0: 0.18 0.03 0.00 0.00 0.01 0.00 0.12 0.06
9.2: 0.29 0.04 0.00 0.00 0.01 0.01 0.14 0.14
9.4: 0.27 0.04 0.00 0.00 0.01 0.01 0.15 0.12
9.6: 0.31 0.04 0.00 0.00 0.02 0.01 0.20 0.10
9.8: 0.27 0.04 0.00 0.00 0.02 0.01 0.12 0.15
10.0: 0.24 0.03 0.00 0.00 0.02 0.01 0.07 0.16
10.2: 0.28 0.04 0.00 0.00 0.01 0.01 0.11 0.16
10.4: 0.30 0.05 0.00 0.00 0.01 0.01 0.15 0.15
10.6: 0.25 0.05 0.00 0.00 0.01 0.00 0.16 0.09
10.8: 0.24 0.05 0.00 0.00 0.01 0.01 0.15 0.08
11.0: 0.24 0.05 0.00 0.00 0.01 0.01 0.15 0.10
11.2: 0.35 0.06 0.00 0.00 0.01 0.01 0.23 0.12
11.4: 0.43 0.08 0.00 0.01 0.02 0.01 0.29 0.15
11.6: 0.43 0.09 0.00 0.01 0.02 0.01 0.23 0.20
11.8: 0.38 0.08 0.00 0.01 0.02 0.01 0.19 0.19
12.0: 0.44 0.08 0.01 0.01 0.02 0.01 0.26 0.18
12.2: 0.55 0.10 0.01 0.01 0.02 0.01 0.30 0.24
12.4: 0.55 0.10 0.01 0.01 0.02 0.01 0.31 0.24
12.6: 0.53 0.09 0.01 0.01 0.03 0.02 0.26 0.27
12.8: 0.58 0.09 0.01 0.01 0.03 0.02 0.28 0.30
13.0: 0.49 0.08 0.01 0.01 0.01 0.02 0.21 0.29
13.2: 0.52 0.08 0.01 0.01 0.02 0.02 0.19 0.33
13.4: 0.58 0.07 0.02 0.01 0.04 0.02 0.28 0.30
13.6: 0.53 0.05 0.02 0.01 0.05 0.02 0.24 0.29

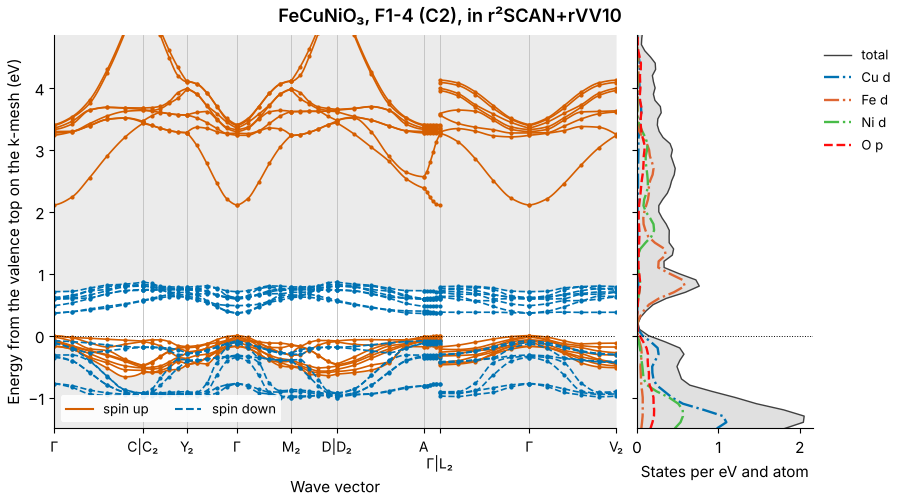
Bands and density of states of F1-4, in its cell of 48 atoms. The gap is 0.36 eV and indirect. The valence top lies at Γ with most weight on O p, and the conduction bottom at k = (0.00, 0.00, 0.50) in the calculated cell's axes with most on Fe d. Dots are calculated levels and lines join them in order of energy; only 16 bands round the valence top were kept for each spin, and any others lie in the grey areas.

F1-5, an ordering of polymorph F1, has 24 atoms in the cell that was calculated.
Its relaxation, from the learned potential's structure, with the volume in Å³/atom, the pressure in GPa, the largest force in eV/Å and the energy in meV/atom above the last step's:
10.478 +0.65 0.552 +2.01
10.687 -3.64 1.343 +8.32
10.472 0.00 0.087 +0.11
10.487 -0.06 0.066 +0.11
10.481 +0.01 0.015 0.00
Relaxed:
P-1; a 3.002, b 5.157, c 16.337, α 87.0, β 84.7, γ 90.0
Fe 2i 0.577 0.359 0.846
Fe 2i 0.250 0.250 0.501
Cu 2i 0.661 0.051 0.677
Cu 2i 0.162 0.558 0.676
Ni 2i 0.925 0.139 0.150
Ni 1d 0.500 0.000 0.000
Ni 1c 0.000 0.500 0.000
O 2i 0.036 0.182 0.927
O 2i 0.605 0.039 0.789
O 2i 0.464 0.325 0.072
O 2i 0.717 0.072 0.565
O 2i 0.105 0.534 0.789
O 2i 0.218 0.574 0.564
Fe has 6 O at 1.93–2.17 Å; Cu has 2 O at 1.82–1.83 Å; Ni has 6 O at 2.00–2.15 Å.
By those neighbours, the Fe polyhedra share edges with one another and form chains and sheets; no two Cu share an anion; the Ni polyhedra share corners and edges with one another and form sheets. All the bonds between cations and anions together form a three-dimensional network.

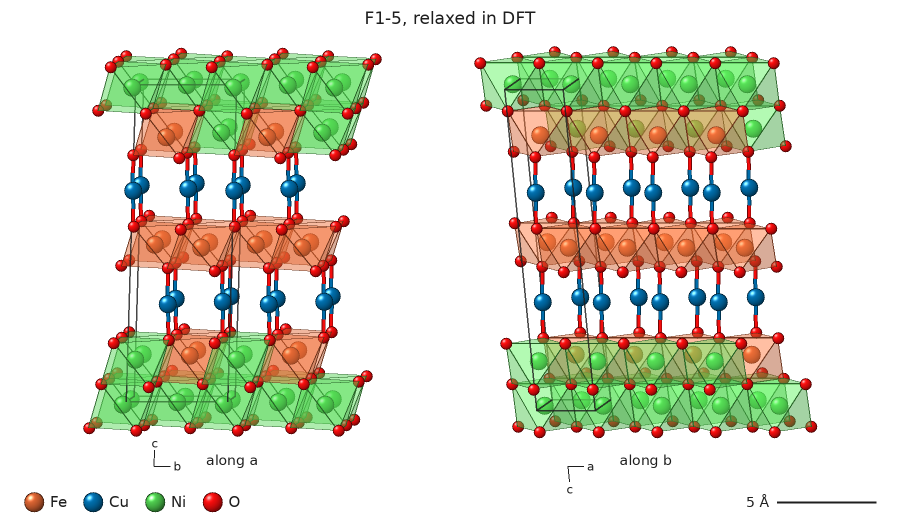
F1-5, relaxed in DFT, seen along a (left) and along b (right), with its conventional cell outlined. Polyhedra are drawn round Fe and Ni.

Volume 10.48 Å³/atom. Energy +0.5 meV/atom above DFT's lowest, where the learned potential had +0.8 above its own lowest of these.
On the final k-mesh, 8×5×2, the largest force is 0.013 eV/Å.
The gap is 0.29 eV, and the smallest direct one 0.43 eV.
The valence top lies at Γ in the up spin, and is 46% O p, 23% Cu d, 17% Ni d and 14% Fe d, 2-fold degenerate or nearly so. Its inverse masses along x, y and z, as a mean over those bands, are 0.84, 0.81 and 0.59 per electron mass.
The conduction bottom lies at Γ in the down spin, and is 89% Fe d and 5% O p. Its inverse masses along x, y and z are 0.63, 0.74 and 0.83 per electron mass.
The net moment's size is 28.00 μB for the 24 atoms, with O 0.29 to 0.32, Fe 4.08 to 4.09, Ni 1.70 and Cu 0.13 in the atoms' spheres.
The relaxation and the bands in r²SCAN+rVV10 took 2049 s on 60 CPU cores (Intel(R) Xeon(R) Processor).
The bands nearest the valence top, in eV from it, for the up spin:
Γ: -0.42 -0.39 -0.28 -0.22 -0.16 -0.07 0.00 0.00 2.10 3.23 3.33 3.39 3.51 5.41 5.69 6.42
X: -0.82 -0.82 -0.81 -0.80 -0.56 -0.50 -0.21 -0.11 3.22 3.26 3.60 3.64 5.42 5.51 6.90 6.97
Y: -0.83 -0.76 -0.69 -0.52 -0.49 -0.44 -0.34 -0.27 3.96 3.96 4.10 4.10 7.83 7.90 8.02 8.03
Z: -0.60 -0.26 -0.25 -0.17 -0.08 -0.07 -0.06 -0.01 2.38 2.56 3.34 3.40 4.24 4.75 6.06 6.29
R_2: -0.54 -0.28 -0.27 -0.22 -0.20 -0.09 -0.09 -0.03 3.27 3.27 3.38 3.38 6.27 6.45 6.55 6.82
T_2: -0.83 -0.76 -0.69 -0.52 -0.49 -0.44 -0.34 -0.27 3.96 3.96 4.10 4.10 7.83 7.90 8.03 8.03
U_2: -1.02 -0.95 -0.79 -0.78 -0.51 -0.34 -0.21 -0.17 3.26 3.29 3.55 3.59 5.46 5.55 6.78 6.82
V_2: -0.54 -0.28 -0.27 -0.22 -0.20 -0.10 -0.09 -0.03 3.27 3.27 3.38 3.38 6.27 6.45 6.55 6.82
0.5 of the way from Γ to X: -0.84 -0.71 -0.56 -0.50 -0.35 -0.32 -0.15 -0.11 2.60 3.36 3.44 3.62 4.10 5.91 6.26 6.56
0.5 of the way from Y to Γ: -0.90 -0.76 -0.68 -0.52 -0.45 -0.34 -0.14 -0.06 3.13 3.58 4.74 4.78 5.10 6.50 6.58 6.67
0.5 of the way from Γ to Z: -0.44 -0.31 -0.26 -0.21 -0.14 -0.04 -0.02 -0.02 2.19 2.87 3.33 3.40 3.90 5.08 5.92 6.33
0.5 of the way from R_2 to Γ: -0.84 -0.78 -0.75 -0.56 -0.51 -0.45 -0.29 -0.15 3.23 3.61 3.97 4.10 5.45 6.93 7.49 7.89
0.5 of the way from Γ to T_2: -0.90 -0.76 -0.68 -0.52 -0.45 -0.34 -0.14 -0.06 3.13 3.58 4.74 4.78 5.10 6.50 6.58 6.67
0.5 of the way from U_2 to Γ: -0.72 -0.71 -0.52 -0.47 -0.36 -0.31 -0.23 -0.07 2.67 3.25 3.36 3.61 4.29 5.68 6.46 6.59
0.5 of the way from Γ to V_2: -0.85 -0.78 -0.75 -0.56 -0.51 -0.45 -0.29 -0.15 3.23 3.60 3.97 4.10 5.45 6.93 7.49 7.89
The bands nearest the valence top, in eV from it, for the down spin:
Γ: -1.17 -1.11 -1.10 -1.08 -0.79 -0.78 -0.34 -0.14 0.29 0.52 0.57 0.60 0.67 0.78 0.80 0.87
X: -1.16 -1.13 -1.12 -1.10 -1.04 -0.99 -0.94 -0.86 0.33 0.43 0.64 0.64 0.77 0.88 0.94 1.01
Y: -1.07 -1.04 -1.02 -0.91 -0.46 -0.45 -0.33 -0.33 0.72 0.72 0.84 0.94 0.98 0.98 0.99 1.00
Z: -1.17 -1.12 -1.09 -1.07 -0.83 -0.81 -0.33 -0.16 0.36 0.45 0.57 0.60 0.70 0.78 0.80 0.86
R_2: -1.13 -1.06 -1.05 -1.05 -0.34 -0.34 -0.10 -0.10 0.47 0.47 0.72 0.72 0.92 0.94 1.00 1.00
T_2: -1.07 -1.04 -1.02 -0.91 -0.46 -0.45 -0.33 -0.33 0.72 0.72 0.84 0.94 0.98 0.98 0.99 1.00
U_2: -1.18 -1.14 -1.11 -1.06 -0.98 -0.97 -0.96 -0.88 0.34 0.42 0.64 0.64 0.77 0.88 0.95 1.01
V_2: -1.13 -1.06 -1.05 -1.05 -0.34 -0.34 -0.10 -0.10 0.47 0.47 0.72 0.72 0.92 0.94 1.00 1.00
0.5 of the way from Γ to X: -1.12 -1.11 -1.09 -1.03 -0.94 -0.91 -0.76 -0.59 0.34 0.41 0.62 0.67 0.78 0.82 0.83 0.90
0.5 of the way from Y to Γ: -1.17 -1.16 -1.06 -1.01 -1.00 -0.93 -0.22 -0.17 0.68 0.70 0.77 0.81 0.82 0.87 0.88 0.91
0.5 of the way from Γ to Z: -1.17 -1.11 -1.09 -1.07 -0.81 -0.79 -0.34 -0.15 0.32 0.49 0.57 0.60 0.69 0.78 0.80 0.87
0.5 of the way from R_2 to Γ: -1.16 -1.14 -1.10 -1.04 -0.98 -0.90 -0.41 -0.29 0.61 0.65 0.71 0.77 0.80 0.91 0.91 0.99
0.5 of the way from Γ to T_2: -1.17 -1.16 -1.06 -1.01 -1.00 -0.93 -0.22 -0.17 0.68 0.70 0.77 0.81 0.82 0.87 0.88 0.91
0.5 of the way from U_2 to Γ: -1.14 -1.13 -1.09 -1.06 -0.92 -0.89 -0.76 -0.59 0.36 0.40 0.62 0.67 0.78 0.82 0.84 0.91
0.5 of the way from Γ to V_2: -1.16 -1.14 -1.10 -1.04 -0.98 -0.90 -0.41 -0.29 0.61 0.65 0.71 0.77 0.80 0.91 0.91 0.99
The density of states per eV and atom, smeared by 0.1 eV, against the energy in eV from the valence top. An orbital's share counts only what lies in the atoms' spheres. Energies with no states are left out. Columns: total, O p, Fe d, Ni d, Cu d, up, down.
-8.0: 0.22 0.08 0.05 0.01 0.01 0.22 0.00
-7.8: 0.36 0.13 0.08 0.01 0.01 0.35 0.01
-7.6: 0.42 0.16 0.09 0.01 0.01 0.37 0.05
-7.4: 0.49 0.18 0.12 0.02 0.01 0.40 0.08
-7.2: 0.70 0.26 0.19 0.03 0.02 0.58 0.12
-7.0: 0.81 0.30 0.22 0.03 0.03 0.64 0.17
-6.8: 0.94 0.36 0.22 0.05 0.04 0.61 0.32
-6.6: 0.70 0.28 0.14 0.04 0.02 0.41 0.29
-6.4: 0.70 0.28 0.11 0.06 0.02 0.39 0.31
-6.2: 0.89 0.37 0.11 0.11 0.03 0.49 0.41
-6.0: 0.71 0.30 0.09 0.08 0.02 0.37 0.34
-5.8: 0.71 0.28 0.11 0.10 0.02 0.43 0.29
-5.6: 0.70 0.28 0.13 0.09 0.03 0.39 0.31
-5.4: 0.68 0.26 0.15 0.08 0.03 0.43 0.25
-5.2: 0.60 0.23 0.14 0.05 0.03 0.35 0.25
-5.0: 0.73 0.29 0.17 0.06 0.04 0.40 0.32
-4.8: 1.09 0.41 0.32 0.08 0.06 0.60 0.50
-4.6: 1.10 0.44 0.31 0.07 0.06 0.52 0.58
-4.4: 1.05 0.46 0.23 0.09 0.05 0.47 0.59
-4.2: 0.94 0.43 0.16 0.09 0.05 0.36 0.58
-4.0: 0.85 0.40 0.14 0.07 0.05 0.32 0.53
-3.8: 0.73 0.34 0.12 0.06 0.05 0.32 0.41
-3.6: 0.64 0.28 0.09 0.06 0.07 0.30 0.34
-3.4: 0.52 0.18 0.07 0.10 0.07 0.33 0.19
-3.2: 0.47 0.12 0.05 0.17 0.04 0.35 0.12
-3.0: 0.52 0.09 0.05 0.24 0.05 0.42 0.10
-2.8: 0.59 0.09 0.05 0.29 0.08 0.51 0.08
-2.6: 0.81 0.10 0.07 0.28 0.24 0.68 0.12
-2.4: 1.29 0.12 0.09 0.39 0.51 0.99 0.30
-2.2: 1.49 0.15 0.07 0.63 0.49 1.16 0.33
-2.0: 1.39 0.14 0.05 0.51 0.56 0.96 0.43
-1.8: 1.31 0.13 0.04 0.31 0.69 0.74 0.56
-1.6: 1.50 0.14 0.04 0.35 0.84 0.70 0.81
-1.4: 1.99 0.18 0.06 0.52 1.07 0.64 1.34
-1.2: 1.85 0.22 0.07 0.58 0.84 0.50 1.35
-1.0: 1.19 0.20 0.07 0.40 0.41 0.44 0.75
-0.8: 0.66 0.16 0.05 0.13 0.24 0.45 0.21
-0.6: 0.48 0.13 0.04 0.07 0.18 0.40 0.08
-0.4: 0.57 0.14 0.05 0.06 0.24 0.42 0.15
-0.2: 0.50 0.11 0.05 0.04 0.24 0.34 0.16
0.0: 0.14 0.03 0.01 0.01 0.07 0.11 0.02
0.2: 0.02 0.00 0.01 0.00 0.00 0.00 0.01
0.4: 0.12 0.01 0.09 0.00 0.00 0.00 0.12
0.6: 0.37 0.02 0.28 0.01 0.01 0.00 0.37
0.8: 0.78 0.04 0.60 0.04 0.02 0.00 0.78
1.0: 0.50 0.03 0.39 0.02 0.01 0.00 0.50
1.2: 0.34 0.02 0.27 0.01 0.01 0.00 0.34
1.4: 0.47 0.03 0.34 0.06 0.01 0.00 0.47
1.6: 0.33 0.03 0.12 0.14 0.01 0.00 0.33
1.8: 0.36 0.02 0.07 0.21 0.01 0.00 0.36
2.0: 0.31 0.03 0.11 0.12 0.01 0.00 0.31
2.2: 0.30 0.03 0.14 0.08 0.01 0.00 0.30
2.4: 0.38 0.05 0.14 0.12 0.01 0.01 0.37
2.6: 0.49 0.07 0.20 0.14 0.01 0.01 0.48
2.8: 0.45 0.08 0.18 0.11 0.02 0.03 0.42
3.0: 0.41 0.09 0.15 0.11 0.01 0.02 0.39
3.2: 0.33 0.07 0.06 0.10 0.03 0.09 0.24
3.4: 0.25 0.05 0.01 0.04 0.04 0.16 0.09
3.6: 0.30 0.05 0.01 0.00 0.05 0.24 0.07
3.8: 0.23 0.04 0.01 0.00 0.04 0.12 0.11
4.0: 0.20 0.04 0.01 0.01 0.03 0.04 0.15
4.2: 0.21 0.04 0.02 0.00 0.03 0.05 0.16
4.4: 0.23 0.05 0.02 0.00 0.03 0.05 0.18
4.6: 0.09 0.01 0.01 0.00 0.01 0.02 0.07
4.8: 0.05 0.01 0.00 0.00 0.00 0.02 0.03
5.0: 0.04 0.01 0.00 0.00 0.00 0.02 0.02
5.2: 0.07 0.01 0.00 0.00 0.00 0.05 0.02
5.4: 0.05 0.01 0.00 0.00 0.00 0.03 0.02
5.6: 0.02 0.00 0.00 0.00 0.00 0.01 0.01
5.8: 0.02 0.01 0.00 0.00 0.00 0.02 0.01
6.0: 0.06 0.01 0.00 0.00 0.00 0.04 0.02
6.2: 0.08 0.02 0.00 0.00 0.00 0.04 0.04
6.4: 0.12 0.02 0.00 0.00 0.01 0.09 0.03
6.6: 0.15 0.02 0.00 0.00 0.01 0.12 0.03
6.8: 0.19 0.02 0.00 0.00 0.02 0.12 0.06
7.0: 0.19 0.02 0.00 0.00 0.01 0.10 0.09
7.2: 0.22 0.03 0.00 0.00 0.01 0.11 0.11
7.4: 0.23 0.03 0.00 0.00 0.01 0.12 0.10
7.6: 0.25 0.03 0.00 0.00 0.01 0.14 0.11
7.8: 0.21 0.03 0.00 0.00 0.01 0.10 0.11
8.0: 0.20 0.03 0.00 0.00 0.01 0.12 0.08
8.2: 0.24 0.04 0.00 0.00 0.01 0.12 0.12
8.4: 0.22 0.04 0.00 0.00 0.01 0.11 0.11
8.6: 0.23 0.04 0.00 0.00 0.00 0.13 0.10
8.8: 0.22 0.03 0.00 0.00 0.01 0.11 0.11
9.0: 0.26 0.04 0.00 0.00 0.01 0.14 0.12
9.2: 0.26 0.04 0.00 0.00 0.01 0.14 0.12
9.4: 0.30 0.04 0.00 0.00 0.01 0.15 0.14
9.6: 0.26 0.04 0.00 0.00 0.01 0.15 0.11
9.8: 0.23 0.03 0.00 0.00 0.01 0.10 0.13
10.0: 0.25 0.04 0.00 0.00 0.01 0.10 0.15
10.2: 0.28 0.04 0.00 0.00 0.01 0.14 0.14
10.4: 0.29 0.05 0.00 0.00 0.01 0.14 0.15
10.6: 0.24 0.05 0.00 0.00 0.01 0.13 0.11
10.8: 0.24 0.04 0.00 0.00 0.01 0.14 0.10
11.0: 0.24 0.04 0.00 0.00 0.01 0.15 0.09
11.2: 0.28 0.05 0.00 0.00 0.01 0.18 0.10

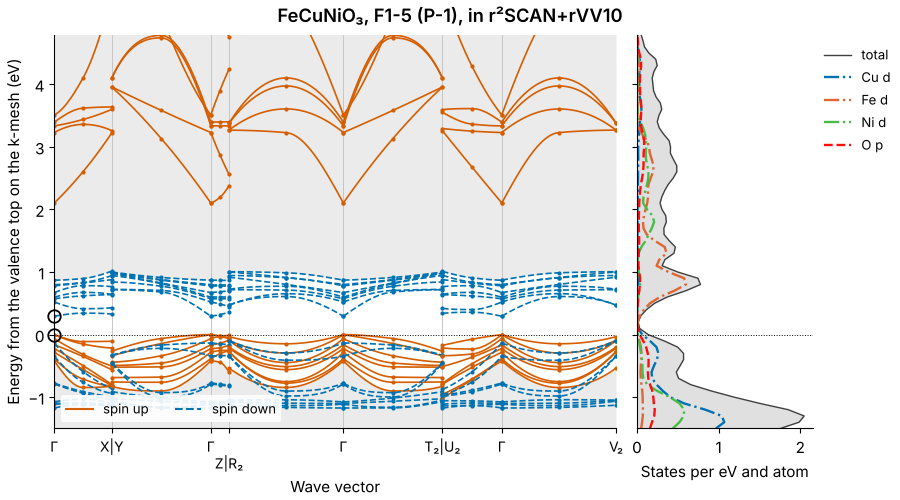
Bands and density of states of F1-5, in its cell of 24 atoms. The gap is 0.29 eV and between opposite spins. The valence top lies at Γ with most weight on O p, and the conduction bottom at Γ with most on Fe d. Dots are calculated levels and lines join them in order of energy; only 16 bands round the valence top were kept for each spin, and any others lie in the grey areas. Rings mark the band edges.
